# Isotope shifts of the vibrations: K12Mg4Zn3Sn5F36, polymorph S57

The nominal charges in K12Mg4Zn3Sn5F36 are K +1, Mg +2, Zn +2, Sn +2 and F -1.

The modes are from r²SCAN+rVV10, in our DFT code.

Changing an isotope changes the masses and leaves the force constants alone, so the shifts show which atoms each line belongs to. The dynamical matrix was built again from the force constants that were calculated for the vibrations at Γ, with each of the elements below in turn given another mass, and modes were paired by the overlap of their eigenvectors. A star marks a pair whose squared overlap is under 0.7, where the new mass mixes neighbouring modes and the shift means little. The masses are physical constants.

| Element | Usual mass (amu) | Substituted mass (amu) |
| --- | --- | --- |
| Mg | 24.305 | 25.983 |
| K | 39.098 | 40.962 |
| Zn | 65.380 | 67.925 |
| Sn | 118.710 | 123.905 |

| cm⁻¹ | Symmetry | Mg's share (%), and shift with ²⁶Mg (cm⁻¹) | K's share (%), and shift with ⁴¹K (cm⁻¹) | Zn's share (%), and shift with ⁶⁸Zn (cm⁻¹) | Sn's share (%), and shift with ¹²⁴Sn (cm⁻¹) |
| --- | --- | --- | --- | --- | --- |
| 39.4 | A | 1, -0.01 | 19, -0.18 | 0, 0.00 | 35, -0.30 |
| 49.3 | A | 1, -0.01 | 19, -0.22 | 1, -0.01 | 47, -0.50 |
| 54.5 | A | 1, -0.02 | 17, -0.23 | 2, -0.02 | 49, -0.58 |
| 58.6 | A | 0, -0.01 | 22, -0.30 | 2, -0.02 | 49, -0.63 |
| 62.1 | A | 2, -0.04 | 21, -0.31 | 1, -0.02 | 35, -0.46 |
| 64.1 | A | 1, -0.03 | 18, -0.28 | 4, -0.05 | 48, -0.68 |
| 68.1 | A | 2, -0.05 | 18, -0.30 | 4, -0.06 | 44, -0.66 |
| 69.3 | A | 2, -0.04 | 24, -0.40 | 4, -0.06 | 36, -0.53 |
| 69.7 | A | 1, -0.03 | 18, -0.29 | 4, -0.05 | 43, -0.64 |
| 73.0 | A | 2, -0.05 | 18, -0.32 | 6, -0.08 | 49, -0.77 |
| 76.8 | A | 1, -0.02 | 17, -0.33 | 4, -0.06 | 24, -0.41 |
| 79.1 | A | 1, -0.03 | 30, -0.57 | 6, -0.10 | 32, -0.54 |
| 81.7 | A | 2, -0.05 | 33, -0.64 | 5, -0.08 | 26, -0.47 |
| 84.1 | A | 1, -0.03 | 34, -0.70 | 8, -0.13 | 23, -0.42 |
| 86.9 | A | 1, -0.04 | 38, -0.80 | 6, -0.10 | 14, -0.27 |
| 89.1 | A | 1, -0.04 | 58, -1.28 | 6, -0.10 | 11, -0.22 |
| 89.8 | A | 2, -0.05 | 44, -0.98 | 4, -0.06 | 11, -0.23 |
| 90.5 | A | 2, -0.05 | 44, -0.85 | 5, -0.08 | 11, -0.23 |
| 93.0 | A | 1, -0.04 | 36, -0.81 | 5, -0.08 | 18, -0.34 |
| 95.7 | A | 1, -0.04 | 40, -0.95 | 4, -0.08 | 8, -0.17 |
| 96.5 | A | 1, -0.05 | 34, -0.74 | 6, -0.12 | 13, -0.28 |
| 99.0 | A | 2, -0.05 | 42, -0.99 | 5, -0.09 | 15, -0.34 |
| 100.6 | A | 1, -0.04 | 39, -0.93 | 3, -0.07 | 16, -0.33 |
| 101.5 | A | 2, -0.05 | 52, -1.24 | 6, -0.12 | 12, -0.25 |
| 102.9 | A | 2, -0.06 | 56, -1.38 | 4, -0.07 | 8, -0.19 |
| 105.4 | A | 1, -0.02 | 38, -0.95 | 8, -0.16 | 15, -0.33 |
| 107.1 | A | 2, -0.07 | 41, -1.03 | 9, -0.20 | 15, -0.38 |
| 108.3 | A | 1, -0.04 | 45, -1.26 | 5, -0.10 | 15, -0.33 |
| 109.2 | A | 2, -0.06 | 58, -1.38 | 4, -0.08 | 10, -0.23 |
| 111.6 | A | 1, -0.02 | 50, -1.32 | 8, -0.17 | 7, -0.17 |
| 112.9 | A | 1, -0.04 | 52, -1.46 | 4, -0.08 | 10, -0.26 |
| 113.6 | A | 2, -0.09 | 50, -1.27 | 6, -0.15 | 13, -0.30 |
| 114.0 | A | 1, -0.05 | 49, -1.28 | 7, -0.16 | 12, -0.29 |
| 116.8 | A | 2, -0.07 | 31, -0.91 | 4, -0.10 | 15, -0.38 |
| 118.1 | A | 1, -0.03 | 52, -1.48 | 7, -0.16 | 12, -0.30 |
| 118.6 | A | 1, -0.04 | 54, -1.44 | 4, -0.09 | 10, -0.25 |
| 120.1 | A | 2, -0.07 | 61, -1.69 | 7, -0.16 | 5, -0.13 |
| 121.3 | A | 3, -0.13 | 51, -1.47 | 4, -0.11 | 11, -0.27 |
| 122.1 | A | 2, -0.08 | 42, -1.17 | 3, -0.07 | 11, -0.28 |
| 123.1 | A | 1, -0.04 | 48, -1.37 | 6, -0.14 | 7, -0.18 |
| 124.0 | A | 1, -0.06 | 67, -1.92 | 5, -0.11 | 6, -0.15 |
| 126.1 | A | 2, -0.07 | 45, -1.31 | 5, -0.11 | 13, -0.34 |
| 127.3 | A | 1, -0.04 | 42, -1.23 | 10, -0.26 | 5, -0.13 |
| 129.2 | A | 1, -0.03 | 55, -1.65 | 1, -0.03 | 7, -0.21 |
| 129.7 | A | 2, -0.09 | 40, -1.26 | 6, -0.14 | 12, -0.31 |
| 130.7 | A | 2, -0.08 | 50, -1.49 | 11, -0.30 | 8, -0.22 |
| 132.2 | A | 2, -0.07 | 45, -1.45 | 7, -0.18 | 6, -0.16 |
| 133.0 | A | 2, -0.07 | 52, -1.59 | 10, -0.24 | 4, -0.11 |
| 134.6 | A | 2, -0.11 | 46, -1.42 | 6, -0.16 | 4, -0.11 |
| 135.3 | A | 2, -0.08 | 34, -1.09 | 4, -0.09 | 7, -0.20 |
| 136.1 | A | 3, -0.16 | 47, -1.49 | 1, -0.04 | 9, -0.26 |
| 137.2 | A | 3, -0.13 | 47, -1.43 | 4, -0.12 | 3, -0.10 |
| 138.7 | A | 1, -0.05 | 44, -1.35 | 4, -0.11 | 5, -0.14 |
| 139.5 | A | 3, -0.15 | 42, -1.39 | 5, -0.15 | 8, -0.23 |
| 140.3 | A | 1, -0.07 | 63, -1.96 | 4, -0.12 | 3, -0.09 |
| 143.1 | A | 3, -0.15 | 41, -1.38 | 9, -0.26 | 5, -0.14 |
| 143.9 | A | 3, -0.13 | 34, -1.13 | 5, -0.12 | 7, -0.21 |
| 146.5 | A | 2, -0.10 | 26, -0.85 | 7, -0.23 | 3, -0.10 |
| 146.8 | A | 2, -0.11 | 49, -1.63 | 8, -0.22 | 4, -0.11 |
| 149.3 | A | 1, -0.07 | 37, -1.28 | 3, -0.09 | 4, -0.12 |
| 150.1 | A | 2, -0.09 | 31, -1.24 | 3, -0.09 | 5, -0.16 |
| 150.7 | A | 2, -0.09 | 32, -0.98 | 2, -0.05 | 9, -0.30 |
| 151.5 | A | 1, -0.06 | 32, -1.09 | 9, -0.28 | 6, -0.19 |
| 152.1 | A | 2, -0.08 | 31, -1.07 | 4, -0.13 | 5, -0.15 |
| 153.1 | A | 2, -0.09 | 31, -1.12 | 4, -0.11 | 8, -0.23 |
| 154.5 | A | 1, -0.04 | 34, -1.16 | 6, -0.17 | 3, -0.11 |
| 156.3 | A | 2, -0.09 | 45, -1.59 | 1, -0.04 | 4, -0.15 |
| 158.7 | A | 0, -0.03 | 39, -1.46 | 2, -0.06 | 4, -0.15 |
| 159.1 | A | 1, -0.03 | 31, -1.08 | 3, -0.09 | 3, -0.11 |
| 160.7 | A | 1, -0.05 | 22, -0.82 | 5, -0.15 | 4, -0.14 |
| 162.3 | A | 1, -0.08 | 35, -1.30 | 5, -0.16 | 9, -0.30 |
| 162.8 | A | 1, -0.08 | 29, -0.99 | 4, -0.12 | 2, -0.06 |
| 164.2 | A | 3, -0.18 | 22, -0.78 | 4, -0.12 | 11, -0.40 |
| 166.9 | A | 2, -0.11 | 30, -1.22 | 10, -0.33 | 4, -0.15 |
| 168.5 | A | 2, -0.13 | 17, -0.62 | 9, -0.31 | 7, -0.26 |
| 170.6 | A | 1, -0.09 | 18, -1.04* | 9, -0.32 | 7, -0.33 |
| 171.1 | A | 1, -0.07 | 31, -0.97* | 4, -0.11 | 9, -0.25 |
| 174.3 | A | 1, -0.07 | 24, -1.07 | 5, -0.18 | 6, -0.23 |
| 175.7 | A | 1, -0.08 | 18, -0.70 | 8, -0.27 | 6, -0.22 |
| 176.0 | A | 2, -0.09 | 16, -0.57 | 10, -0.34 | 7, -0.27 |
| 178.4 | A | 2, -0.11 | 18, -0.76 | 6, -0.21 | 10, -0.38 |
| 180.9 | A | 2, -0.15 | 25, -1.00 | 12, -0.41 | 8, -0.35 |
| 182.0 | A | 1, -0.09 | 28, -1.12 | 2, -0.06 | 8, -0.30 |
| 182.7 | A | 2, -0.14 | 21, -0.88 | 9, -0.30 | 4, -0.14 |
| 183.9 | A | 0, -0.01 | 25, -0.93 | 9, -0.30 | 4, -0.16 |
| 185.9 | A | 2, -0.10 | 27, -1.18 | 5, -0.20 | 5, -0.20 |
| 187.7 | A | 2, -0.10 | 26, -1.05 | 5, -0.22 | 3, -0.13 |
| 189.0 | A | 1, -0.06 | 19, -0.78 | 14, -0.45 | 5, -0.19 |
| 192.4 | A | 2, -0.13 | 20, -0.88 | 4, -0.16 | 5, -0.21 |
| 194.0 | A | 2, -0.14 | 32, -1.43 | 11, -0.43 | 7, -0.32 |
| 195.2 | A | 2, -0.12 | 19, -0.72 | 4, -0.17 | 11, -0.42 |
| 196.5 | A | 1, -0.09 | 11, -0.50 | 16, -0.59 | 4, -0.18 |
| 197.2 | A | 1, -0.05 | 13, -0.62 | 9, -0.33 | 5, -0.17 |
| 197.5 | A | 3, -0.21 | 7, -0.23 | 6, -0.20 | 2, -0.08 |
| 200.7 | A | 2, -0.17 | 7, -0.34 | 18, -0.70 | 2, -0.07 |
| 201.5 | A | 1, -0.07 | 14, -0.57 | 10, -0.36 | 5, -0.20 |
| 205.8 | A | 2, -0.18 | 6, -0.28 | 5, -0.20 | 3, -0.14 |
| 206.4 | A | 2, -0.16 | 11, -0.52 | 6, -0.24 | 5, -0.23 |
| 208.6 | A | 1, -0.10 | 7, -0.32 | 8, -0.30 | 4, -0.19 |
| 210.2 | A | 2, -0.13 | 10, -0.46 | 13, -0.53 | 4, -0.18 |
| 211.6 | A | 2, -0.15 | 16, -0.73 | 4, -0.15 | 4, -0.15 |
| 213.1 | A | 1, -0.10 | 14, -0.65 | 6, -0.23 | 4, -0.19 |
| 215.0 | A | 5, -0.38 | 5, -0.22 | 6, -0.24 | 6, -0.26 |
| 218.7 | A | 3, -0.23 | 7, -0.37 | 11, -0.55 | 8, -0.38 |
| 219.2 | A | 4, -0.28 | 4, -0.20 | 11, -0.37 | 3, -0.14 |
| 220.7 | A | 3, -0.26 | 8, -0.41 | 7, -0.30 | 2, -0.08 |
| 222.4 | A | 1, -0.07 | 10, -0.52 | 9, -0.37 | 3, -0.13 |
| 225.7 | A | 2, -0.19 | 6, -0.27 | 10, -0.44 | 6, -0.28 |
| 227.2 | A | 2, -0.18 | 6, -0.29 | 9, -0.34 | 3, -0.12 |
| 229.6 | A | 5, -0.40 | 7, -0.36 | 5, -0.23 | 3, -0.13 |
| 232.0 | A | 3, -0.21 | 10, -0.49 | 6, -0.26 | 3, -0.15 |
| 235.8 | A | 4, -0.34 | 6, -0.31 | 2, -0.09 | 2, -0.11 |
| 238.0 | A | 8, -0.77 | 5, -0.34 | 7, -0.31 | 3, -0.16 |
| 238.7 | A | 3, -0.26 | 10, -0.50 | 11, -0.47 | 3, -0.16 |
| 244.0 | A | 4, -0.35 | 4, -0.23 | 3, -0.13 | 3, -0.17 |
| 244.4 | A | 4, -0.32 | 7, -0.38 | 7, -0.30 | 1, -0.07 |
| 247.9 | A | 8, -0.66 | 4, -0.24 | 2, -0.09 | 3, -0.18 |
| 251.3 | A | 3, -0.23 | 6, -0.31 | 10, -0.46 | 3, -0.14 |
| 254.4 | A | 3, -0.32 | 2, -0.13 | 3, -0.12 | 2, -0.11 |
| 256.6 | A | 10, -0.85 | 2, -0.11 | 3, -0.14 | 2, -0.13 |
| 260.3 | A | 10, -0.92 | 2, -0.12 | 3, -0.12 | 5, -0.25 |
| 263.2 | A | 4, -0.42 | 1, -0.08 | 2, -0.10 | 4, -0.20 |
| 268.5 | A | 8, -0.81 | 2, -0.11 | 1, -0.04 | 2, -0.12 |
| 270.2 | A | 7, -0.66 | 2, -0.10 | 2, -0.11 | 2, -0.09 |
| 277.1 | A | 8, -1.08* | 1, -0.09 | 3, -0.17 | 2, -0.09 |
| 278.2 | A | 17, -1.23* | 2, -0.15 | 2, -0.13 | 2, -0.12 |
| 281.1 | A | 11, -1.10 | 2, -0.10 | 2, -0.09 | 3, -0.20 |
| 285.7 | A | 7, -0.72 | 1, -0.09 | 3, -0.18 | 3, -0.16 |
| 288.0 | A | 9, -0.96 | 1, -0.07 | 4, -0.20 | 5, -0.28 |
| 290.9 | A | 12, -1.09 | 2, -0.11 | 3, -0.15 | 4, -0.24 |
| 296.1 | A | 6, -0.70 | 1, -0.08 | 2, -0.11 | 2, -0.12 |
| 297.9 | A | 7, -0.66 | 2, -0.11 | 1, -0.04 | 3, -0.17 |
| 303.3 | A | 9, -1.23 | 2, -0.16 | 3, -0.18 | 3, -0.17 |
| 304.9 | A | 11, -0.76 | 2, -0.12 | 5, -0.24 | 8, -0.50 |
| 310.3 | A | 11, -1.35 | 2, -0.11 | 1, -0.07 | 2, -0.13 |
| 313.9 | A | 19, -2.30 | 2, -0.15 | 1, -0.04 | 0, -0.03 |
| 317.7 | A | 15, -1.78 | 2, -0.13 | 1, -0.07 | 4, -0.28 |
| 320.4 | A | 8, -0.77 | 1, -0.07 | 2, -0.14 | 3, -0.19 |
| 324.5 | A | 9, -1.10 | 1, -0.09 | 3, -0.17 | 2, -0.11 |
| 327.8 | A | 15, -2.23 | 1, -0.09 | 3, -0.18 | 1, -0.10 |
| 329.7 | A | 12, -1.03 | 1, -0.06 | 5, -0.30 | 1, -0.08 |
| 333.2 | A | 27, -2.92 | 2, -0.13 | 5, -0.28 | 2, -0.17 |
| 336.5 | A | 16, -1.61 | 2, -0.12 | 1, -0.09 | 3, -0.22 |
| 339.2 | A | 11, -1.13 | 1, -0.04 | 3, -0.22 | 2, -0.17 |
| 345.9 | A | 20, -2.74 | 2, -0.13 | 2, -0.13 | 3, -0.19 |
| 351.3 | A | 10, -1.86 | 1, -0.08 | 2, -0.14 | 4, -0.27 |
| 353.3 | A | 13, -1.97 | 1, -0.08 | 0, -0.02 | 4, -0.30 |
| 356.8 | A | 35, -3.38 | 2, -0.13 | 3, -0.22 | 3, -0.25 |
| 357.2 | A | 20, -2.22 | 1, -0.11 | 1, -0.06 | 4, -0.30 |
| 363.6 | A | 8, -0.87 | 1, -0.06 | 2, -0.12 | 6, -0.45 |
| 366.7 | A | 42, -5.18 | 2, -0.17 | 2, -0.12 | 1, -0.11 |
| 369.2 | A | 17, -1.84 | 0, -0.04 | 2, -0.13 | 4, -0.32 |
| 371.7 | A | 8, -0.65 | 1, -0.06 | 5, -0.33 | 2, -0.17 |
| 378.7 | A | 20, -2.27 | 1, -0.05 | 1, -0.09 | 3, -0.26 |
| 387.4 | A | 12, -2.65* | 0, -0.04 | 5, -0.35 | 1, -0.09 |
| 388.2 | A | 13, -0.74* | 0, -0.04 | 1, -0.10 | 4, -0.35 |
| 394.3 | A | 15, -1.99 | 0, -0.03 | 2, -0.14 | 5, -0.40 |
| 396.9 | A | 12, -1.37 | 0, -0.04 | 2, -0.18 | 5, -0.39 |
| 403.3 | A | 19, -2.34 | 0, -0.03 | 2, -0.16 | 2, -0.20 |
| 405.3 | A | 21, -2.72 | 0, -0.03 | 2, -0.15 | 2, -0.13 |
| 416.1 | A | 16, -2.52 | 0, -0.03 | 5, -0.36 | 4, -0.32 |
| 421.9 | A | 24, -3.52 | 1, -0.06 | 4, -0.35 | 3, -0.23 |
| 430.7 | A | 20, -2.55* | 0, -0.04 | 9, -0.69 | 2, -0.15 |
| 432.7 | A | 35, -5.09* | 1, -0.06 | 2, -0.17 | 3, -0.25 |
| 439.7 | A | 19, -2.78 | 1, -0.06 | 8, -0.66 | 3, -0.27 |
| 450.8 | A | 14, -2.00 | 0, -0.03 | 4, -0.29 | 3, -0.25 |
| 457.6 | A | 19, -2.92 | 1, -0.06 | 4, -0.35 | 1, -0.09 |
| 463.8 | A | 32, -4.54 | 0, -0.05 | 1, -0.13 | 2, -0.21 |
| 470.3 | A | 18, -2.32 | 1, -0.08 | 6, -0.54 | 3, -0.27 |
| 473.0 | A | 26, -3.97 | 1, -0.08 | 2, -0.17 | 1, -0.12 |
| 485.0 | A | 21, -3.83 | 1, -0.07 | 3, -0.24 | 2, -0.16 |
| 488.0 | A | 11, -1.36 | 1, -0.06 | 4, -0.33 | 0, -0.05 |
| 491.9 | A | 27, -3.60 | 1, -0.11 | 2, -0.16 | 2, -0.19 |
| 509.8 | A | 31, -4.71 | 0, -0.06 | 0, -0.03 | 0, -0.04 |
| 511.9 | A | 30, -4.74 | 0, -0.05 | 0, -0.01 | 1, -0.06 |
| 557.1 | A | 20, -3.37 | 0, -0.04 | 2, -0.25 | 0, -0.02 |
| 585.7 | A | 34, -6.26 | 0, -0.02 | 0, -0.02 | 0, -0.02 |

For a small change of mass, or a mode that the element dominates, and unless the mode mixes with a near one of its own symmetry, a shift is close to ω[√(1 − s(1 − m/m′)) − 1], where m and m′ are the two masses and s is the element's share of the kinetic energy. That is exact for a diatomic molecule, and for any mode to first order in the change of mass. For the mode at 586 cm⁻¹ (A) with ²⁶Mg that is 585.7 × [√(1 − 0.335 × 0.0646) − 1] = -6.38 cm⁻¹, against -6.26 from the whole matrix. The shifts are harmonic, and leave out the change of volume and the disorder of a mixture of isotopes.

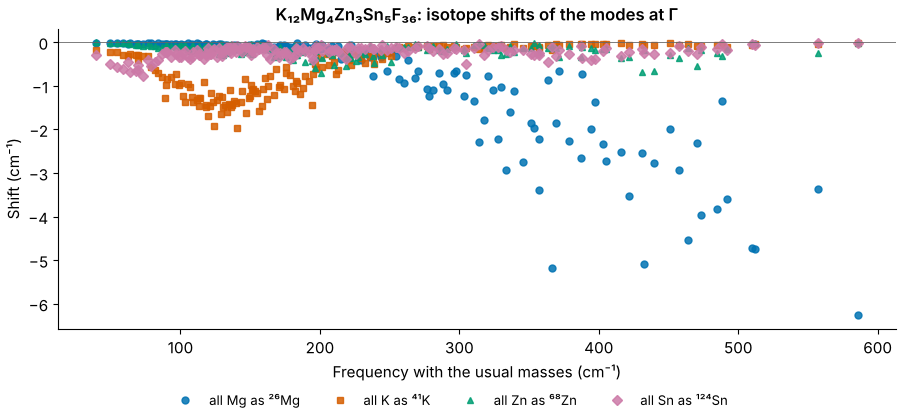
How far each real mode at Γ of polymorph S57 of K12Mg4Zn3Sn5F36 moves when all atoms of one element are given another isotope's mass.
